# The melt: density, structure, diffusion and viscosity: Rb9Ca5Sn4H27, polymorph S10

The nominal charges in Rb9Ca5Sn4H27 are Rb +1, Ca +2, Sn +2 and H -1.

Classical molecular dynamics of the melt in a learned interatomic potential, with diffusion from mean squared displacements and viscosity from the Green–Kubo relation. A melt has no memory of a polymorph, so this holds for the composition. The box holds 270 atoms for 41 ps, so the melt cannot part into two liquids or lose a gas as a real one might, and diffusion in so small a box is somewhat too slow. The nuclei are classical, and the potential has no explicit electrons.

A box of 270 atoms was melted at 1232 K and drawn out into a cube. Copies were run at 1.05, 1.2 and 1.35 times 780 K, a working value that was set from the runs on polymorph S10 and is not a melting point. Each settled for 6 ps and was measured for 10 ps at zero pressure, and then ran for 25 ps at its mean volume with a weak thermostat. The time step was 0.8 fs.

A run is left out if it swelled to over 2.5 times the volume of the crystal at rest, as when something boils off, or if its volume drifted steadily by over 6% from the first three tenths of the measured stretch to the last three. So is any run hotter than one that swelled.

| T (K) | Volume over the crystal's | Drift (%) | Kept |
| --- | --- | --- | --- |
| 820 | 1.33 ± 0.01 | 0.1 | yes |
| 940 | 1.34 ± 0.02 | 1.2 | yes |
| 1050 | 1.43 ± 0.04 | 7.5 | no |

## Density and heat capacity

The enthalpy is measured from the crystal at rest, whose volume is 19.72 Å³ per atom. Errors are from five blocks, and are doubled, since a melt's blocks are correlated. The density is 1.66054 × 32.703/V, where 32.703 is the mean atomic mass.

| T set (K) | T found (K) | Enthalpy (meV/atom) | V (Å³/atom) | Density (g/cm³) |
| --- | --- | --- | --- | --- |
| 820 | 832 | 270.4 ± 4.4 | 26.14 ± 0.28 | 2.077 ± 0.022 |
| 940 | 933 | 298.4 ± 8.4 | 26.45 ± 0.33 | 2.053 ± 0.026 |

A melt that is still settling, or boiling, shows a drift. These are successive tenths of each measured stretch, as the enthalpy and V.

| Tenth | 820 K | 940 K |
| --- | --- | --- |
| 1 | 268.8, 25.92 | 284.7, 26.08 |
| 2 | 266.9, 25.83 | 289.5, 25.93 |
| 3 | 267.0, 25.94 | 316.6, 26.26 |
| 4 | 268.9, 26.50 | 305.8, 26.56 |
| 5 | 277.9, 26.85 | 294.9, 26.42 |
| 6 | 275.9, 26.33 | 313.0, 27.46 |
| 7 | 277.8, 26.36 | 300.1, 26.59 |
| 8 | 270.4, 26.11 | 287.2, 25.86 |
| 9 | 265.6, 25.79 | 290.2, 26.71 |
| 10 | 264.5, 25.82 | 302.1, 26.67 |

A straight line's slope is Σ (T − T̄) y / Σ (T − T̄)², with the temperatures found, and its error is from the points' errors or their scatter, whichever is larger. With y = ln V the expansion is 0.60/5100 = 117 ± 164 × 10⁻⁶/K, and with y the enthalpy the heat capacity is 1416/5100 = 0.2775 meV/K per atom, or 3.22 ± 1.09 k.

## Structure

g(r) is the density of one element's atoms at a distance r from another's, over their mean density. It was gathered in steps of 0.05 Å, and is printed in steps of 0.1 Å from the first that isn't empty.

At 820 K:

| r (Å) | H–H | H–Ca | H–Rb | H–Sn | Ca–Ca | Ca–Rb | Ca–Sn | Rb–Rb | Rb–Sn | Sn–Sn |
| --- | --- | --- | --- | --- | --- | --- | --- | --- | --- | --- |
| 0.65 | 1.72 | 0 | 0 | 0 | 0 | 0 | 0 | 0 | 0 | 0 |
| 0.75 | 4.91 | 0 | 0 | 0 | 0 | 0 | 0 | 0 | 0 | 0 |
| 0.85 | 2.14 | 0 | 0 | 0 | 0 | 0 | 0 | 0 | 0 | 0 |
| 0.95 | 0.12 | 0 | 0 | 0 | 0 | 0 | 0 | 0 | 0 | 0 |
| 1.05 | 0 | 0 | 0 | 0 | 0 | 0 | 0 | 0 | 0 | 0 |
| 1.15 | 0 | 0 | 0 | 0 | 0 | 0 | 0 | 0 | 0 | 0 |
| 1.25 | 0 | 0 | 0 | 0 | 0 | 0 | 0 | 0 | 0 | 0 |
| 1.35 | 0 | 0 | 0 | 0 | 0 | 0 | 0 | 0 | 0 | 0 |
| 1.45 | 0 | 0 | 0 | 0 | 0 | 0 | 0 | 0 | 0 | 0 |
| 1.55 | 0 | 0 | 0 | 0.16 | 0 | 0 | 0 | 0 | 0 | 0 |
| 1.65 | 0 | 0 | 0 | 2.35 | 0 | 0 | 0 | 0 | 0 | 0 |
| 1.75 | 0.02 | 0.01 | 0 | 7.73 | 0 | 0 | 0 | 0 | 0 | 0 |
| 1.85 | 0.02 | 0.13 | 0 | 7.49 | 0 | 0 | 0 | 0 | 0 | 0 |
| 1.95 | 0.05 | 0.98 | 0 | 2.96 | 0 | 0 | 0 | 0 | 0 | 0 |
| 2.05 | 0.09 | 3.44 | 0 | 0.73 | 0 | 0 | 0 | 0 | 0 | 0 |
| 2.15 | 0.18 | 6.51 | 0.02 | 0.06 | 0 | 0 | 0 | 0 | 0 | 0 |
| 2.25 | 0.35 | 7.77 | 0.09 | 0 | 0 | 0 | 0 | 0 | 0 | 0 |
| 2.35 | 0.55 | 6.74 | 0.35 | 0 | 0 | 0 | 0 | 0 | 0 | 0 |
| 2.45 | 0.82 | 4.99 | 0.83 | 0.01 | 0 | 0 | 0 | 0 | 0 | 0 |
| 2.55 | 1.08 | 3.33 | 1.43 | 0.03 | 0 | 0 | 0 | 0 | 0 | 0.05 |
| 2.65 | 1.30 | 2.16 | 2.01 | 0.04 | 0 | 0 | 0 | 0 | 0 | 0.26 |
| 2.75 | 1.37 | 1.43 | 2.21 | 0.08 | 0 | 0 | 0 | 0 | 0 | 2.80 |
| 2.85 | 1.50 | 0.94 | 2.14 | 0.10 | 0 | 0 | 0 | 0 | 0 | 5.86 |
| 2.95 | 1.42 | 0.69 | 2.10 | 0.22 | 0 | 0 | 0 | 0 | 0.01 | 6.12 |
| 3.05 | 1.41 | 0.51 | 1.83 | 0.35 | 0.32 | 0 | 0.08 | 0.01 | 0.03 | 4.74 |
| 3.15 | 1.38 | 0.47 | 1.71 | 0.43 | 0.64 | 0.03 | 0.11 | 0.02 | 0.16 | 2.66 |
| 3.25 | 1.32 | 0.36 | 1.44 | 0.51 | 2.38 | 0.12 | 0.25 | 0.05 | 0.42 | 0.94 |
| 3.35 | 1.26 | 0.37 | 1.28 | 0.76 | 4.10 | 0.25 | 0.22 | 0.16 | 0.85 | 0.63 |
| 3.45 | 1.19 | 0.36 | 1.15 | 0.85 | 6.07 | 0.47 | 0.25 | 0.21 | 1.71 | 0.13 |
| 3.55 | 1.12 | 0.36 | 1.00 | 1.05 | 7.71 | 0.79 | 0.44 | 0.48 | 2.11 | 0.10 |
| 3.65 | 1.08 | 0.40 | 0.91 | 0.98 | 8.70 | 1.16 | 0.24 | 0.58 | 3.01 | 0 |
| 3.75 | 1.10 | 0.51 | 0.87 | 0.90 | 7.82 | 1.59 | 0.31 | 0.69 | 3.17 | 0.07 |
| 3.85 | 1.00 | 0.53 | 0.80 | 0.94 | 6.25 | 1.77 | 0.29 | 0.94 | 2.99 | 0.17 |
| 3.95 | 0.99 | 0.63 | 0.79 | 0.84 | 5.20 | 2.19 | 0.17 | 0.93 | 3.12 | 0.14 |
| 4.05 | 1.02 | 0.67 | 0.75 | 0.82 | 4.51 | 2.28 | 0.17 | 1.23 | 2.75 | 0.13 |
| 4.15 | 0.99 | 0.82 | 0.74 | 0.78 | 3.72 | 2.36 | 0.19 | 1.31 | 2.60 | 0.25 |
| 4.25 | 1.03 | 0.94 | 0.72 | 0.73 | 2.67 | 2.14 | 0.17 | 1.42 | 2.13 | 0.29 |
| 4.35 | 1.05 | 1.09 | 0.74 | 0.70 | 2.30 | 1.90 | 0.09 | 1.47 | 2.05 | 0.26 |
| 4.45 | 1.10 | 1.25 | 0.77 | 0.72 | 1.83 | 1.76 | 0.09 | 1.57 | 1.71 | 0.37 |
| 4.55 | 1.02 | 1.38 | 0.78 | 0.80 | 1.77 | 1.44 | 0.13 | 1.50 | 1.39 | 0.40 |
| 4.65 | 1.02 | 1.51 | 0.82 | 0.79 | 1.38 | 1.40 | 0.14 | 1.50 | 1.28 | 0.54 |
| 4.75 | 0.97 | 1.63 | 0.88 | 0.78 | 1.12 | 1.32 | 0.11 | 1.51 | 1.07 | 0.55 |
| 4.85 | 0.98 | 1.61 | 0.92 | 0.81 | 0.98 | 1.06 | 0.14 | 1.48 | 0.88 | 0.63 |
| 4.95 | 0.97 | 1.61 | 0.95 | 0.80 | 0.83 | 1.02 | 0.17 | 1.35 | 0.82 | 0.82 |
| 5.05 | 0.93 | 1.51 | 1.02 | 0.87 | 0.73 | 0.86 | 0.19 | 1.24 | 0.79 | 0.66 |
| 5.15 | 0.92 | 1.51 | 1.04 | 0.82 | 0.70 | 0.83 | 0.21 | 1.23 | 0.70 | 0.75 |
| 5.25 | 0.95 | 1.53 | 1.08 | 0.87 | 0.70 | 0.72 | 0.26 | 1.21 | 0.69 | 1.05 |
| 5.35 | 0.96 | 1.43 | 1.08 | 0.90 | 0.62 | 0.70 | 0.26 | 1.20 | 0.69 | 0.96 |
| 5.45 | 0.97 | 1.36 | 1.07 | 0.90 | 0.75 | 0.66 | 0.21 | 1.03 | 0.70 | 1.01 |
| 5.55 | 0.98 | 1.33 | 1.08 | 0.88 | 0.73 | 0.62 | 0.33 | 0.95 | 0.68 | 1.23 |
| 5.65 | 1.02 | 1.27 | 1.08 | 0.94 | 0.87 | 0.62 | 0.37 | 1.02 | 0.74 | 1.07 |
| 5.75 | 1.03 | 1.20 | 1.08 | 0.92 | 0.88 | 0.61 | 0.49 | 0.89 | 0.65 | 1.22 |
| 5.85 | 1.03 | 1.16 | 1.08 | 0.97 | 0.86 | 0.56 | 0.46 | 0.91 | 0.78 | 1.09 |
| 5.95 | 1.04 | 1.12 | 1.03 | 0.96 | 1.11 | 0.55 | 0.56 | 0.86 | 0.85 | 1.16 |

At 940 K:

| r (Å) | H–H | H–Ca | H–Rb | H–Sn | Ca–Ca | Ca–Rb | Ca–Sn | Rb–Rb | Rb–Sn | Sn–Sn |
| --- | --- | --- | --- | --- | --- | --- | --- | --- | --- | --- |
| 0.65 | 1.45 | 0 | 0 | 0 | 0 | 0 | 0 | 0 | 0 | 0 |
| 0.75 | 6.53 | 0 | 0 | 0 | 0 | 0 | 0 | 0 | 0 | 0 |
| 0.85 | 1.23 | 0 | 0 | 0 | 0 | 0 | 0 | 0 | 0 | 0 |
| 0.95 | 0 | 0 | 0 | 0 | 0 | 0 | 0 | 0 | 0 | 0 |
| 1.05 | 0 | 0 | 0 | 0 | 0 | 0 | 0 | 0 | 0 | 0 |
| 1.15 | 0 | 0 | 0 | 0 | 0 | 0 | 0 | 0 | 0 | 0 |
| 1.25 | 0 | 0 | 0 | 0 | 0 | 0 | 0 | 0 | 0 | 0 |
| 1.35 | 0 | 0 | 0 | 0 | 0 | 0 | 0 | 0 | 0 | 0 |
| 1.45 | 0 | 0 | 0 | 0 | 0 | 0 | 0 | 0 | 0 | 0 |
| 1.55 | 0 | 0 | 0 | 0.25 | 0 | 0 | 0 | 0 | 0 | 0 |
| 1.65 | 0.01 | 0 | 0 | 2.45 | 0 | 0 | 0 | 0 | 0 | 0 |
| 1.75 | 0.02 | 0.01 | 0 | 7.94 | 0 | 0 | 0 | 0 | 0 | 0 |
| 1.85 | 0.04 | 0.21 | 0 | 7.36 | 0 | 0 | 0 | 0 | 0 | 0 |
| 1.95 | 0.08 | 1.41 | 0 | 3.06 | 0 | 0 | 0 | 0 | 0 | 0 |
| 2.05 | 0.14 | 3.73 | 0.01 | 0.89 | 0 | 0 | 0 | 0 | 0 | 0 |
| 2.15 | 0.22 | 6.23 | 0.05 | 0.18 | 0 | 0 | 0 | 0 | 0 | 0 |
| 2.25 | 0.40 | 7.36 | 0.13 | 0.03 | 0 | 0 | 0 | 0 | 0 | 0 |
| 2.35 | 0.61 | 6.23 | 0.48 | 0.01 | 0 | 0 | 0 | 0 | 0 | 0 |
| 2.45 | 0.89 | 4.83 | 0.95 | 0.02 | 0 | 0 | 0 | 0 | 0 | 0 |
| 2.55 | 1.12 | 3.18 | 1.42 | 0.03 | 0 | 0 | 0 | 0 | 0 | 0.05 |
| 2.65 | 1.30 | 2.23 | 1.91 | 0.03 | 0 | 0 | 0 | 0 | 0 | 0.35 |
| 2.75 | 1.29 | 1.56 | 2.05 | 0.09 | 0 | 0 | 0 | 0 | 0 | 2.51 |
| 2.85 | 1.31 | 1.10 | 2.12 | 0.15 | 0.02 | 0 | 0 | 0 | 0 | 4.77 |
| 2.95 | 1.40 | 0.72 | 1.97 | 0.19 | 0.05 | 0.02 | 0.06 | 0 | 0 | 5.79 |
| 3.05 | 1.42 | 0.51 | 1.90 | 0.30 | 0.34 | 0.02 | 0.13 | 0.02 | 0.04 | 4.86 |
| 3.15 | 1.35 | 0.51 | 1.57 | 0.41 | 1.01 | 0.09 | 0.15 | 0.06 | 0.15 | 2.12 |
| 3.25 | 1.28 | 0.43 | 1.41 | 0.53 | 2.10 | 0.14 | 0.35 | 0.08 | 0.50 | 1.13 |
| 3.35 | 1.25 | 0.40 | 1.29 | 0.68 | 4.38 | 0.29 | 0.40 | 0.18 | 1.13 | 0.39 |
| 3.45 | 1.23 | 0.40 | 1.10 | 0.80 | 6.47 | 0.54 | 0.32 | 0.25 | 1.62 | 0.16 |
| 3.55 | 1.16 | 0.42 | 1.02 | 0.94 | 7.15 | 0.83 | 0.25 | 0.41 | 2.28 | 0.12 |
| 3.65 | 1.05 | 0.41 | 0.97 | 0.92 | 7.57 | 1.36 | 0.28 | 0.66 | 2.63 | 0.07 |
| 3.75 | 1.05 | 0.50 | 0.83 | 0.89 | 7.15 | 1.48 | 0.33 | 0.70 | 2.96 | 0.18 |
| 3.85 | 1.00 | 0.49 | 0.82 | 0.92 | 6.31 | 1.77 | 0.22 | 0.97 | 2.88 | 0.15 |
| 3.95 | 1.01 | 0.62 | 0.82 | 0.88 | 5.25 | 1.98 | 0.16 | 1.05 | 2.85 | 0.20 |
| 4.05 | 1.01 | 0.72 | 0.76 | 0.78 | 4.74 | 2.01 | 0.09 | 1.17 | 2.95 | 0.21 |
| 4.15 | 0.99 | 0.85 | 0.77 | 0.79 | 3.11 | 2.11 | 0.09 | 1.26 | 2.53 | 0.16 |
| 4.25 | 1.08 | 0.94 | 0.74 | 0.76 | 2.91 | 2.09 | 0.10 | 1.40 | 2.12 | 0.17 |
| 4.35 | 1.05 | 1.10 | 0.77 | 0.75 | 2.40 | 1.84 | 0.09 | 1.45 | 2.01 | 0.48 |
| 4.45 | 1.04 | 1.20 | 0.75 | 0.74 | 1.73 | 1.74 | 0.09 | 1.49 | 1.68 | 0.38 |
| 4.55 | 1.06 | 1.31 | 0.77 | 0.77 | 1.83 | 1.62 | 0.14 | 1.54 | 1.43 | 0.41 |
| 4.65 | 1.00 | 1.43 | 0.82 | 0.78 | 1.30 | 1.40 | 0.08 | 1.35 | 1.28 | 0.43 |
| 4.75 | 0.98 | 1.48 | 0.89 | 0.76 | 1.23 | 1.25 | 0.09 | 1.49 | 1.10 | 0.40 |
| 4.85 | 0.95 | 1.42 | 0.94 | 0.82 | 1.04 | 1.26 | 0.12 | 1.43 | 1.03 | 0.74 |
| 4.95 | 0.95 | 1.50 | 0.97 | 0.80 | 0.75 | 1.08 | 0.15 | 1.33 | 0.99 | 0.77 |
| 5.05 | 0.95 | 1.48 | 1.02 | 0.86 | 0.93 | 0.99 | 0.11 | 1.30 | 0.77 | 0.67 |
| 5.15 | 0.97 | 1.52 | 1.01 | 0.89 | 0.84 | 0.86 | 0.25 | 1.28 | 0.78 | 0.77 |
| 5.25 | 0.97 | 1.48 | 1.10 | 0.88 | 0.70 | 0.76 | 0.23 | 1.19 | 0.67 | 1.09 |
| 5.35 | 0.94 | 1.44 | 1.04 | 0.90 | 0.66 | 0.73 | 0.26 | 1.05 | 0.74 | 1.01 |
| 5.45 | 0.96 | 1.34 | 1.09 | 0.90 | 0.56 | 0.71 | 0.23 | 1.04 | 0.71 | 1.27 |
| 5.55 | 0.99 | 1.28 | 1.08 | 0.85 | 0.76 | 0.65 | 0.34 | 1.06 | 0.68 | 1.23 |
| 5.65 | 1.03 | 1.27 | 1.09 | 0.93 | 0.69 | 0.59 | 0.38 | 0.94 | 0.76 | 1.11 |
| 5.75 | 1.02 | 1.20 | 1.09 | 0.93 | 0.90 | 0.65 | 0.39 | 0.97 | 0.76 | 1.49 |
| 5.85 | 1.03 | 1.16 | 1.07 | 0.94 | 1.11 | 0.56 | 0.47 | 0.85 | 0.78 | 1.26 |
| 5.95 | 1.03 | 1.12 | 1.05 | 0.93 | 1.27 | 0.64 | 0.51 | 0.88 | 0.79 | 1.47 |

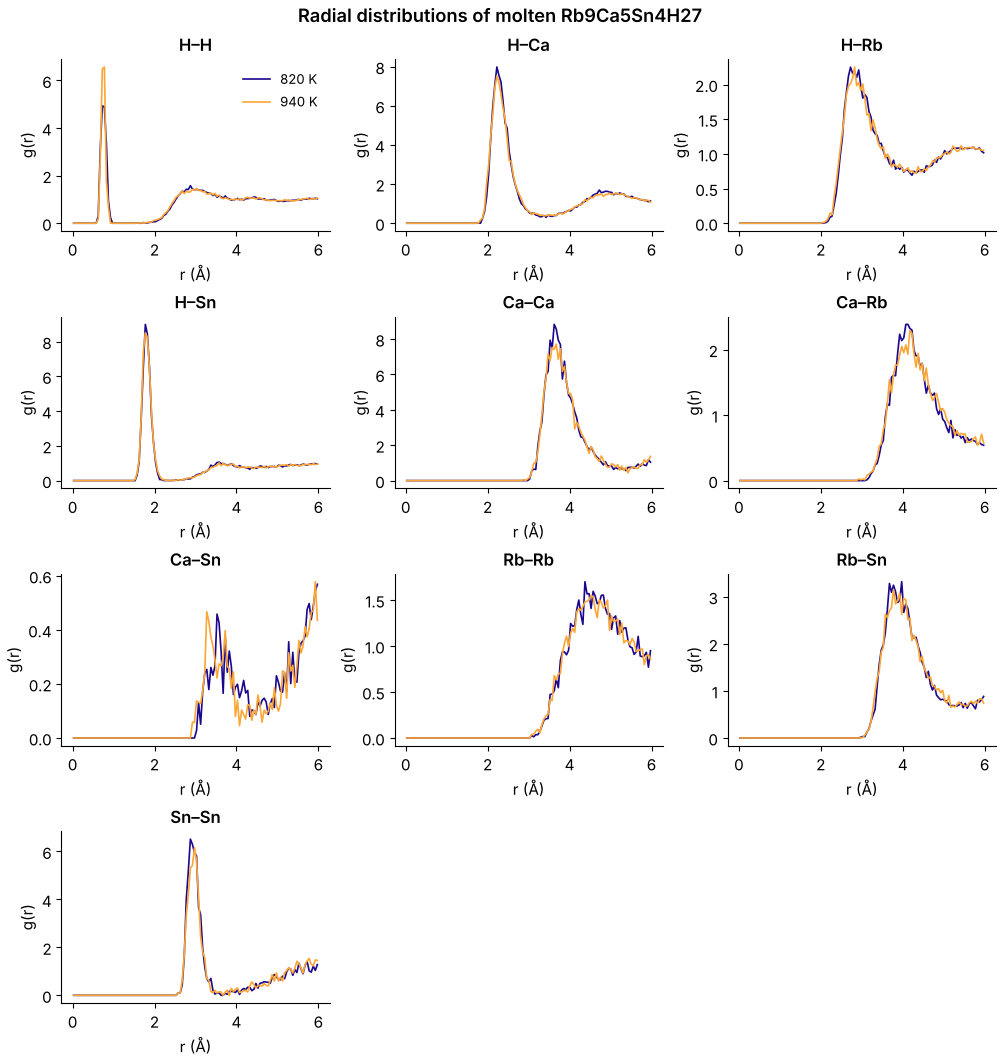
The radial distribution of each pair of elements in molten Rb9Ca5Sn4H27, at 820 and 940 K.

The number of neighbours is the integral of 4πr²ρ g(r) out to the minimum after the first peak, on the finer steps. A peak under 0.8 doesn't count, and a pair is left out unless g(r), smoothed, then falls to under 1 and under 0.6 of the peak within the range gathered.

| T (K) | Pair | Peak (Å) | Height | Minimum (Å) | Of the second round the first | Of the first round the second |
| --- | --- | --- | --- | --- | --- | --- |
| 820 | H–H | 0.73 | 4.9 | 1.10 | 0.15 | 0.15 |
| 940 | H–H | 0.78 | 6.6 | 1.05 | 0.15 | 0.15 |
| 820 | H–Ca | 2.23 | 8.0 | 3.35 | 1.24 | 6.68 |
| 940 | H–Ca | 2.23 | 7.5 | 3.40 | 1.23 | 6.65 |
| 820 | H–Rb | 2.73 | 2.3 | 4.25 | 2.43 | 7.30 |
| 940 | H–Rb | 2.83 | 2.3 | 4.30 | 2.46 | 7.39 |
| 820 | H–Sn | 1.78 | 9.0 | 2.40 | 0.30 | 2.04 |
| 940 | H–Sn | 1.78 | 8.5 | 2.40 | 0.31 | 2.08 |
| 820 | Ca–Ca | 3.62 | 8.8 | 5.40 | 6.01 | 6.01 |
| 940 | Ca–Ca | 3.68 | 7.7 | 5.45 | 5.92 | 5.92 |
| 940 | Ca–Rb | 4.17 | 2.3 | 5.85 | 5.93 | 3.29 |
| 820 | Rb–Sn | 3.68 | 3.3 | 5.30 | 2.65 | 5.96 |
| 940 | Rb–Sn | 3.78 | 3.2 | 5.30 | 2.63 | 5.91 |
| 820 | Sn–Sn | 2.88 | 6.5 | 3.70 | 0.92 | 0.92 |
| 940 | Sn–Sn | 2.98 | 6.2 | 3.70 | 0.84 | 0.84 |

The same integral, out to about a covalent bond's length, shows bonds between elements that were given negative nominal charges, which those charges don't allow for. The crystal's are counted for as many atoms.

| T (K) | Pair | Within (Å) | Bonds in the box |
| --- | --- | --- | --- |
| crystal at rest | H–H | 0.90 | 12.0 |
| 820 | H–H | 0.90 | 11.8 |
| 940 | H–H | 0.90 | 12.0 |

## Diffusion

The mean squared displacement of H, in Å²:

| Time (ps) | 820 K | 940 K |
| --- | --- | --- |
| 0.1 | 1.78 | 2.12 |
| 0.2 | 3.04 | 3.56 |
| 0.3 | 4.00 | 4.66 |
| 0.5 | 5.62 | 6.58 |
| 0.7 | 7.05 | 8.21 |
| 1.1 | 9.55 | 11.01 |
| 1.7 | 12.81 | 14.74 |
| 2.5 | 16.75 | 19.55 |
| 3.8 | 22.39 | 27.87 |
| 5.0 | 27.22 | 34.71 |
| 6.2 | 31.77 | 41.11 |
| 7.5 | 37.19 | 45.91 |
| 8.8 | 41.44 | 52.14 |
| 10.0 | 45.53 | 57.17 |

The mean squared displacement of Ca, in Å²:

| Time (ps) | 820 K | 940 K |
| --- | --- | --- |
| 0.1 | 0.29 | 0.35 |
| 0.2 | 0.48 | 0.61 |
| 0.3 | 0.60 | 0.79 |
| 0.5 | 0.82 | 1.16 |
| 0.7 | 0.98 | 1.47 |
| 1.1 | 1.26 | 2.05 |
| 1.7 | 1.63 | 2.85 |
| 2.5 | 2.12 | 3.79 |
| 3.8 | 2.87 | 5.20 |
| 5.0 | 3.66 | 6.68 |
| 6.2 | 4.46 | 8.09 |
| 7.5 | 5.29 | 9.66 |
| 8.8 | 5.81 | 11.05 |
| 10.0 | 6.40 | 12.79 |

The mean squared displacement of Rb, in Å²:

| Time (ps) | 820 K | 940 K |
| --- | --- | --- |
| 0.1 | 0.21 | 0.25 |
| 0.2 | 0.68 | 0.81 |
| 0.3 | 1.14 | 1.39 |
| 0.5 | 1.78 | 2.25 |
| 0.7 | 2.25 | 2.91 |
| 1.1 | 3.01 | 4.10 |
| 1.7 | 3.98 | 5.63 |
| 2.5 | 5.26 | 7.57 |
| 3.8 | 7.48 | 10.50 |
| 5.0 | 9.34 | 12.94 |
| 6.2 | 11.12 | 15.39 |
| 7.5 | 12.91 | 17.87 |
| 8.8 | 14.70 | 20.19 |
| 10.0 | 15.84 | 22.04 |

The mean squared displacement of Sn, in Å²:

| Time (ps) | 820 K | 940 K |
| --- | --- | --- |
| 0.1 | 0.15 | 0.17 |
| 0.2 | 0.46 | 0.55 |
| 0.3 | 0.83 | 0.99 |
| 0.5 | 1.53 | 1.84 |
| 0.7 | 2.09 | 2.55 |
| 1.1 | 2.89 | 3.63 |
| 1.7 | 3.83 | 4.90 |
| 2.5 | 4.96 | 6.34 |
| 3.8 | 6.87 | 8.31 |
| 5.0 | 8.54 | 9.87 |
| 6.2 | 9.76 | 11.67 |
| 7.5 | 11.32 | 13.60 |
| 8.8 | 12.83 | 15.61 |
| 10.0 | 13.86 | 17.29 |

D is a sixth of the slope between a tenth and four tenths of the run, with an error from resampling the atoms. The table has it in 10⁻⁵ cm²/s, which is a tenth of an Å²/ps.

| Element | 820 K | 940 K |
| --- | --- | --- |
| H | 6.40 ± 0.78 | 8.22 ± 1.15 |
| Ca | 0.97 ± 0.12 | 1.98 ± 0.27 |
| Rb | 2.37 ± 0.26 | 3.22 ± 0.27 |
| Sn | 1.97 ± 0.27 | 2.44 ± 0.40 |

## Viscosity

The viscosity is V/kT times the integral of a shear stress's correlation with itself. Five independent shear stresses were followed, each in two halves of the run, and the error is the standard error of those ten. The table has the integral in mPa s against its upper limit.

| Limit (ps) | 820 K | 940 K |
| --- | --- | --- |
| 0.2 | 0.81 ± 0.07 | 0.69 ± 0.05 |
| 0.4 | 1.17 ± 0.13 | 0.82 ± 0.08 |
| 0.6 | 1.44 ± 0.21 | 0.85 ± 0.10 |
| 0.8 | 1.71 ± 0.29 | 0.89 ± 0.13 |
| 1.0 | 1.97 ± 0.36 | 0.87 ± 0.15 |
| 1.2 | 2.18 ± 0.43 | 0.89 ± 0.16 |
| 1.4 | 2.40 ± 0.51 | 0.91 ± 0.20 |
| 1.6 | 2.66 ± 0.58 | 0.93 ± 0.23 |
| 1.8 | 2.92 ± 0.63 | 0.99 ± 0.26 |
| 2.0 | 3.14 ± 0.70 | 1.04 ± 0.28 |
| 2.2 | 3.29 ± 0.77 | 1.10 ± 0.29 |
| 2.4 | 3.40 ± 0.83 | 1.16 ± 0.29 |
| 2.6 | 3.51 ± 0.90 | 1.16 ± 0.29 |
| 2.8 | 3.64 ± 0.94 | 1.17 ± 0.26 |
| 3.0 | 3.74 ± 0.98 | 1.14 ± 0.29 |
| 3.2 | 3.84 ± 1.01 | 1.08 ± 0.33 |
| 3.4 | 3.96 ± 1.04 | 1.08 ± 0.35 |
| 3.6 | 4.05 ± 1.09 | 1.10 ± 0.37 |
| 3.8 | 4.11 ± 1.11 | 1.14 ± 0.39 |
| 4.0 | 4.16 ± 1.15 | 1.16 ± 0.41 |

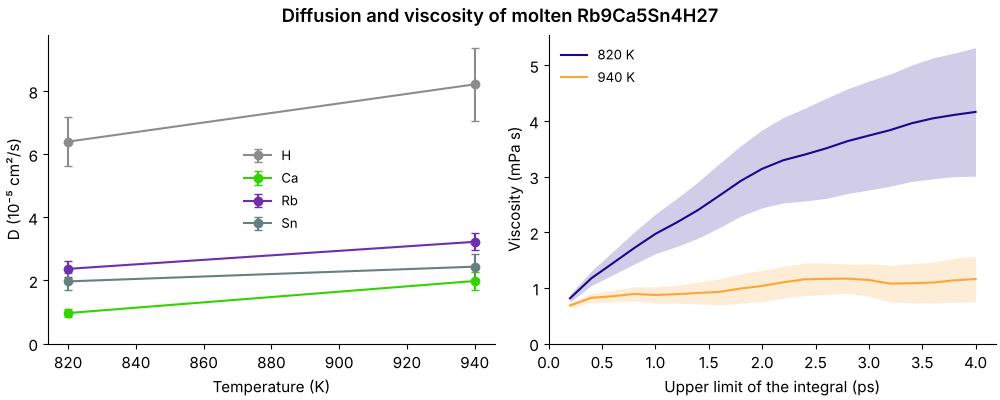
Each element's diffusion coefficient in molten Rb9Ca5Sn4H27 against temperature (left), and the Green–Kubo integral of its shear stress with its standard error (right). Its noise grows with the limit, so a viscosity is read from the first stretch that rises by under 15%, if there is one, and leaves out any later drift.

Noise grows with the limit, so the value taken is the mean over the first stretch, from 0.6, 1, 1.4 or 2 ps to twice that, in which the integral rises by under 15%. Half that stretch's change is added to its error in quadrature. Failing such a stretch the last is used, and gives only a lower limit if the rise is larger than the error. At 820 K it is 3.71 ± 1.08 mPa s, from 2 to 4 ps. At 940 K it is 0.88 ± 0.14 mPa s, from 0.6 to 1.2 ps.
